# The electronic structure of Sr6Ti3Ge2RuO18, state by state (part 2 of 2)

The nominal charges in Sr6Ti3Ge2RuO18 are Sr +2, Ti +4, Ge +4, Ru +4 and O -2. A search with a learned interatomic potential found its low states, of which a few were chosen to stand for the rest. The states were relaxed in DFT (VASP 6.6.1, r²SCAN+rVV10, PAW, a cutoff of 600 eV, no spin-orbit coupling and no U), keeping their symmetry. They were picked by the potential's energies, as the lowest states of the close polymorphs and of some unlike ones, with samples of the orderings, so some low states are left out. The relaxations used a coarser k-mesh than the final energies and bands. Spins started parallel, so other magnetic orders weren't tried here. A structure is given by its space group, its conventional cell in Å and degrees, and one atom of each site, with its Wyckoff position and fractional coordinates. Wave vectors and meshes refer to the primitive cell that was calculated, which isn't always the one printed. An atom's neighbours are those within 1.2 times the distance of its nearest, with each distance scaled by the two atoms' covalent radii, and any within the sum of those radii.

F1-SQS, a special quasirandom structure of polymorph F1, has 60 atoms in the cell that was calculated.
Relaxed:
P1; a 9.468, b 9.473, c 9.479, α 60.1, β 70.5, γ 80.3
Sr 0.377 0.000 0.876
Sr 0.624 0.668 0.796
Sr 0.877 0.330 0.707
Sr 0.625 0.998 0.125
Sr 0.872 0.666 0.045
Sr 0.126 0.332 0.959
Sr 0.874 0.000 0.378
Sr 0.125 0.663 0.294
Sr 0.373 0.333 0.213
Sr 0.123 0.001 0.626
Sr 0.374 0.664 0.541
Sr 0.624 0.331 0.460
Ti 0.999 0.000 0.000
Ti 0.249 0.665 0.921
Ti 0.250 0.999 0.251
Ti 0.750 0.333 0.087
Ti 0.498 0.999 0.504
Ti 0.000 0.665 0.669
Ge 0.498 0.666 0.167
Ge 0.000 0.330 0.335
Ge 0.751 0.997 0.751
Ge 0.248 0.332 0.583
Ru 0.501 0.333 0.833
Ru 0.748 0.664 0.419
O 0.125 0.165 0.782
O 0.126 0.007 0.119
O 0.123 0.827 0.967
O 0.375 0.837 0.718
O 0.375 0.657 0.053
O 0.377 0.504 0.870
O 0.625 0.492 0.619
O 0.628 0.341 0.956
O 0.626 0.153 0.803
O 0.375 0.168 0.051
O 0.374 0.991 0.384
O 0.379 0.832 0.202
O 0.625 0.826 0.954
O 0.622 0.676 0.282
O 0.620 0.499 0.136
O 0.876 0.506 0.882
O 0.876 0.325 0.218
O 0.876 0.174 0.034
O 0.625 0.163 0.291
O 0.630 0.006 0.625
O 0.622 0.829 0.469
O 0.875 0.842 0.209
O 0.874 0.659 0.548
O 0.882 0.501 0.364
O 0.123 0.488 0.128
O 0.126 0.339 0.454
O 0.120 0.162 0.303
O 0.875 0.171 0.547
O 0.870 0.993 0.876
O 0.875 0.840 0.701
O 0.126 0.828 0.455
O 0.128 0.671 0.787
O 0.125 0.491 0.631
O 0.373 0.503 0.382
O 0.366 0.322 0.715
O 0.373 0.174 0.537
Sr has 12 O at 2.60–2.89 Å; Ti has 6 O at 1.91–1.99 Å; Ge has 6 O at 1.87–1.95 Å; Ru has 6 O at 1.92–2.00 Å.
By those neighbours, the Sr polyhedra share corners and faces with one another and form a three-dimensional network; the Ti polyhedra share corners with one another and form a three-dimensional network; the Ge polyhedra share corners with one another and form chains; the Ru polyhedra share corners with one another and form isolated groups. All the bonds between cations and anions together form a three-dimensional network.
Volume 11.58 Å³/atom. Energy +11.9 meV/atom above DFT's lowest, where the learned potential had +13.7 above its own lowest of these.
On the final k-mesh, 3×3×3, the largest force is 0.020 eV/Å.
The gap is 0.46 eV, and the smallest direct one 0.56 eV.
The valence top lies at k = (-0.333, 0.333, 0.000) in the calculated cell's axes in the down spin, and is 64% Ru d, 28% O p and 5% Ti d. Its inverse masses along x, y and z are 0.24, 0.24 and 0.42 per electron mass.
The conduction bottom lies at k = (0.000, 0.000, 0.000) in the calculated cell's axes in the down spin, and is 61% Ru d, 18% O p and 16% Ti d. Its inverse masses along x, y and z are 0.90, 0.83 and 0.40 per electron mass.
The net moment's size is 4.00 μB for the 60 atoms, with O 0.00 to 0.25 and Ru 1.35 to 1.39 in the atoms' spheres.
The relaxation and the bands in r²SCAN+rVV10 took 108.83 CPU core-hours.

S110, an ordering of polymorph F1, has 60 atoms in the cell that was calculated.
Its relaxation, from the learned potential's structure, with the volume in Å³/atom, the pressure in GPa, the largest force in eV/Å and the energy in meV/atom above the last step's:
11.465 +1.77 0.270 +0.69
11.565 +0.02 0.026 0.00
Relaxed:
Cm; a 23.280, b 7.723, c 7.720, α 90.0, β 90.0, γ 90.0
Sr 4b 0.250 0.746 0.825
Sr 4b 0.250 0.746 0.332
Sr 4b 0.418 0.749 0.329
Sr 4b 0.083 0.749 0.330
Sr 4b 0.083 0.251 0.828
Sr 4b 0.418 0.750 0.828
Ti 2a 0.166 0.000 0.578
Ti 2a 0.333 0.000 0.578
Ti 2a 0.166 0.500 0.079
Ti 2a 0.334 0.500 0.079
Ti 2a 0.001 0.000 0.078
Ti 2a 0.001 0.500 0.579
Ge 2a 0.334 0.500 0.579
Ge 2a 0.001 0.500 0.079
Ge 2a 0.167 0.500 0.579
Ge 2a 0.500 0.500 0.579
Ru 2a 0.334 0.000 0.079
Ru 2a 0.168 0.000 0.079
O 2a 0.333 0.000 0.826
O 2a 0.166 0.500 0.824
O 2a 0.335 0.500 0.823
O 2a 0.168 0.000 0.826
O 2a 0.251 0.000 0.085
O 2a 0.250 0.500 0.075
O 4b 0.167 0.747 0.079
O 4b 0.334 0.745 0.579
O 4b 0.334 0.747 0.079
O 4b 0.167 0.746 0.579
O 2a 0.251 0.500 0.582
O 2a 0.250 0.000 0.573
O 2a 0.169 0.500 0.333
O 2a 0.001 0.000 0.334
O 2a 0.165 0.000 0.332
O 2a 0.000 0.500 0.325
O 2a 0.082 0.500 0.082
O 2a 0.083 0.000 0.074
O 4b 0.000 0.246 0.579
O 4b 0.001 0.254 0.079
O 2a 0.081 0.000 0.583
O 2a 0.086 0.500 0.575
O 2a 0.498 0.500 0.824
O 2a 0.337 0.000 0.331
O 2a 0.003 0.500 0.832
O 2a 0.332 0.500 0.334
O 2a 0.417 0.500 0.574
O 2a 0.418 0.000 0.583
O 2a 0.420 0.000 0.072
O 2a 0.418 0.500 0.082
Sr has 12 O at 2.67–2.81 Å; Ti has 6 O at 1.91–1.98 Å; Ge has 6 O at 1.88–1.95 Å; Ru has 6 O at 1.92–2.01 Å.
By those neighbours, the Sr polyhedra share corners and faces with one another and form a three-dimensional network; the Ti polyhedra share corners with one another and form isolated groups; the Ge polyhedra share corners with one another and form isolated groups; the Ru polyhedra share corners with one another and form isolated groups. All the bonds between cations and anions together form a three-dimensional network.

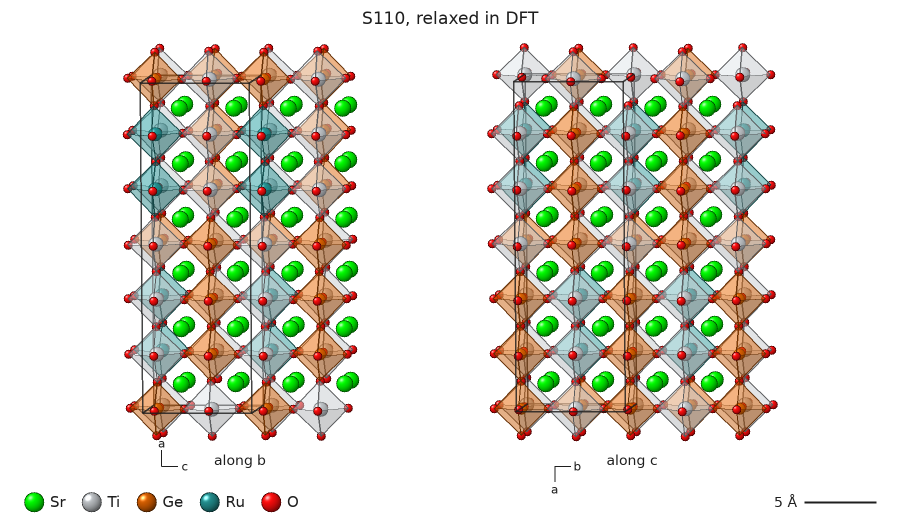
S110, relaxed in DFT, seen along b (left) and along c (right), with its conventional cell outlined. Polyhedra are drawn round Ti, Ge and Ru, and the bonds of Sr are left out.

Volume 11.57 Å³/atom. Energy +4.3 meV/atom above DFT's lowest, where the learned potential had +5.7 above its own lowest of these.
On the final k-mesh, 5×5×3, the largest force is 0.026 eV/Å.
The gap is 0.17 eV, and the smallest direct one 0.48 eV.
The valence top lies at k = (-0.400, 0.400, 0.333) in the calculated cell's axes in the down spin, and is 68% Ru d and 27% O p. Its inverse masses along x, y and z are 0.16, 0.12 and -0.33 per electron mass.
The conduction bottom lies at k = (0.000, 0.000, 0.000) in the calculated cell's axes in the down spin, and is 56% Ru d, 23% Ti d and 18% O p. Its inverse masses along x, y and z are 0.00, 1.49 and 1.49 per electron mass.
The net moment's size is 4.00 μB for the 60 atoms, with O 0.00 to 0.26 and Ru 1.33 to 1.39 in the atoms' spheres.
The relaxation and the bands in r²SCAN+rVV10 took 288.07 CPU core-hours.
The density of states per eV and atom, smeared by 0.1 eV, against the energy in eV from the valence top. An orbital's share counts only what lies in the atoms' spheres. Energies with no states are left out. Columns: total, O p, Ti d, Sr d, Ru d, up, down.
-7.6: 0.06 0.03 0.00 0.00 0.02 0.05 0.00
-7.4: 0.14 0.07 0.01 0.00 0.04 0.07 0.06
-7.2: 0.17 0.08 0.01 0.00 0.04 0.07 0.09
-7.0: 0.15 0.08 0.01 0.00 0.02 0.07 0.08
-6.8: 0.42 0.21 0.02 0.00 0.03 0.25 0.17
-6.6: 0.54 0.27 0.03 0.00 0.05 0.34 0.20
-6.4: 0.50 0.25 0.02 0.00 0.05 0.29 0.21
-6.2: 0.57 0.30 0.03 0.01 0.03 0.24 0.33
-6.0: 0.43 0.22 0.02 0.01 0.03 0.18 0.25
-5.8: 0.47 0.24 0.02 0.01 0.03 0.23 0.23
-5.6: 0.36 0.19 0.03 0.00 0.02 0.15 0.21
-5.4: 0.48 0.26 0.04 0.01 0.02 0.24 0.24
-5.2: 0.52 0.28 0.04 0.01 0.01 0.25 0.27
-5.0: 0.53 0.28 0.04 0.01 0.01 0.28 0.24
-4.8: 0.65 0.36 0.04 0.01 0.01 0.33 0.32
-4.6: 0.76 0.43 0.05 0.01 0.01 0.37 0.39
-4.4: 0.79 0.46 0.05 0.02 0.01 0.40 0.39
-4.2: 0.74 0.44 0.04 0.01 0.01 0.36 0.38
-4.0: 0.71 0.43 0.03 0.01 0.01 0.35 0.36
-3.8: 0.64 0.40 0.02 0.01 0.01 0.32 0.32
-3.6: 0.67 0.43 0.02 0.02 0.01 0.35 0.32
-3.4: 0.64 0.42 0.01 0.02 0.00 0.33 0.31
-3.2: 0.63 0.42 0.01 0.01 0.00 0.33 0.30
-3.0: 0.74 0.50 0.01 0.01 0.01 0.37 0.37
-2.8: 0.96 0.67 0.01 0.02 0.01 0.49 0.46
-2.6: 1.01 0.72 0.01 0.02 0.01 0.50 0.51
-2.4: 0.94 0.69 0.01 0.02 0.01 0.43 0.51
-2.2: 0.79 0.59 0.01 0.01 0.00 0.39 0.40
-2.0: 0.53 0.40 0.00 0.01 0.00 0.25 0.29
-1.8: 0.42 0.32 0.00 0.01 0.00 0.21 0.21
-1.6: 0.31 0.24 0.00 0.00 0.00 0.13 0.18
-1.4: 0.12 0.07 0.00 0.00 0.02 0.07 0.05
-1.2: 0.17 0.06 0.01 0.00 0.08 0.17 0.00
-1.0: 0.11 0.04 0.00 0.00 0.05 0.11 0.00
-0.8: 0.01 0.00 0.00 0.00 0.00 0.01 0.00
-0.6: 0.10 0.03 0.00 0.00 0.05 0.09 0.00
-0.4: 0.11 0.03 0.01 0.00 0.06 0.07 0.04
-0.2: 0.07 0.01 0.01 0.00 0.04 0.00 0.06
0.0: 0.06 0.01 0.00 0.00 0.03 0.00 0.06
0.2: 0.02 0.00 0.00 0.00 0.01 0.00 0.02
0.4: 0.06 0.01 0.01 0.00 0.03 0.00 0.06
0.6: 0.14 0.03 0.01 0.00 0.08 0.00 0.14
0.8: 0.11 0.03 0.00 0.00 0.06 0.00 0.11
1.6: 0.04 0.00 0.02 0.00 0.01 0.03 0.01
1.8: 0.29 0.03 0.19 0.00 0.02 0.16 0.13
2.0: 0.45 0.05 0.30 0.00 0.02 0.25 0.19
2.2: 0.73 0.08 0.49 0.01 0.04 0.40 0.33
2.4: 0.75 0.09 0.50 0.01 0.04 0.37 0.38
2.6: 0.61 0.08 0.39 0.01 0.04 0.25 0.35
2.8: 0.48 0.06 0.31 0.00 0.03 0.23 0.25
3.0: 0.19 0.03 0.09 0.00 0.03 0.10 0.09
3.2: 0.12 0.02 0.05 0.00 0.02 0.05 0.07
3.4: 0.09 0.01 0.04 0.00 0.02 0.04 0.05
3.6: 0.12 0.02 0.04 0.00 0.02 0.07 0.05
3.8: 0.11 0.02 0.04 0.00 0.02 0.06 0.05
4.0: 0.14 0.02 0.07 0.00 0.02 0.07 0.07
4.2: 0.14 0.02 0.07 0.00 0.01 0.06 0.08
4.4: 0.14 0.02 0.08 0.00 0.01 0.08 0.06
4.6: 0.18 0.03 0.10 0.00 0.01 0.09 0.10
4.8: 0.16 0.02 0.08 0.02 0.01 0.08 0.09
5.0: 0.22 0.03 0.10 0.03 0.01 0.11 0.11
5.2: 0.18 0.03 0.08 0.03 0.01 0.09 0.08
5.4: 0.23 0.03 0.07 0.06 0.01 0.11 0.12
5.6: 0.17 0.02 0.04 0.05 0.00 0.09 0.08
5.8: 0.25 0.04 0.06 0.06 0.01 0.13 0.12
6.0: 0.32 0.05 0.07 0.10 0.01 0.17 0.16

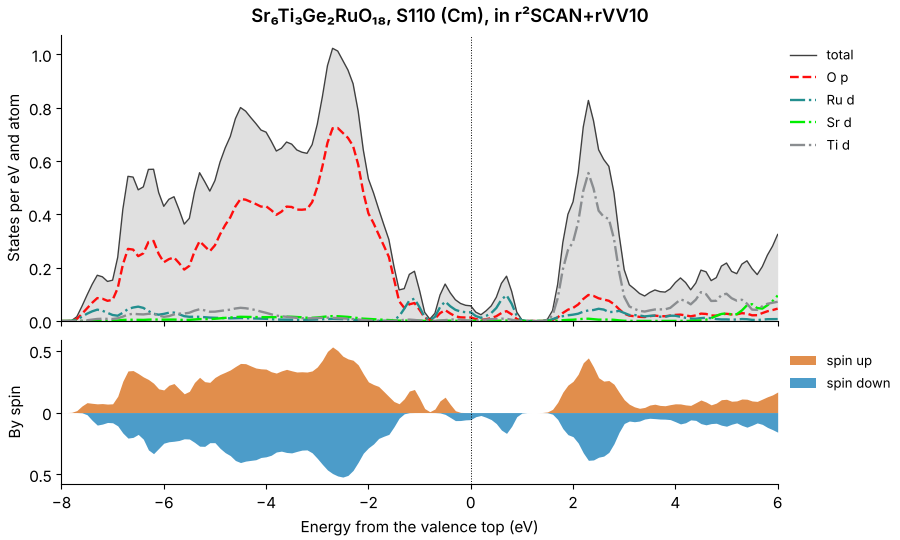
Density of states of S110, smeared by 0.1 eV. The gap on the k-mesh is 0.17 eV. The valence top has most weight on Ru d, and the conduction bottom on Ru d. No bands along a path were calculated for this cell of 60 atoms.

S12, one ordering of polymorph F1, has 60 atoms in the cell that was calculated.
Its relaxation, from the learned potential's structure, with the volume in Å³/atom, the pressure in GPa, the largest force in eV/Å and the energy in meV/atom above the last step's:
11.464 +1.76 0.159 +0.61
11.563 +0.10 0.035 0.00
11.563 +0.01 0.094 -0.94
11.563 +0.03 0.035 0.00
11.565 +0.07 0.020 0.00
Relaxed:
Cm; a 17.302, b 7.733, c 10.941, α 90.0, β 108.5, γ 90.0
Sr 4b 0.501 0.750 0.252
Sr 4b 0.667 0.749 0.582
Sr 4b 0.999 0.249 0.747
Sr 4b 0.668 0.749 0.085
Sr 4b 0.832 0.748 0.916
Sr 4b 0.833 0.750 0.417
Ti 2a 0.000 0.500 0.001
Ti 2a 0.835 0.000 0.171
Ti 2a 0.833 0.000 0.664
Ti 2a 0.667 0.500 0.833
Ti 2a 0.667 0.500 0.335
Ti 2a 0.998 0.500 0.497
Ge 2a 0.501 0.500 0.500
Ge 2a 0.834 0.500 0.666
Ge 2a 0.833 0.500 0.167
Ge 2a 0.667 0.000 0.333
Ru 2a 0.667 0.000 0.833
Ru 2a 0.999 0.000 0.000
O 2a 0.753 0.500 0.251
O 4b 0.667 0.754 0.334
O 4b 0.500 0.747 0.499
O 2a 0.584 0.000 0.170
O 2a 0.916 0.500 0.330
O 2a 0.748 0.000 0.250
O 2a 0.914 0.000 0.086
O 2a 0.752 0.500 0.003
O 2a 0.586 0.500 0.170
O 4b 0.999 0.249 0.001
O 4b 0.667 0.746 0.833
O 2a 0.915 0.500 0.085
O 2a 0.582 0.000 0.919
O 4b 0.833 0.746 0.168
O 2a 0.915 0.000 0.830
O 2a 0.749 0.000 0.000
O 2a 0.584 0.500 0.915
O 2a 0.753 0.500 0.748
O 2a 0.582 0.000 0.667
O 2a 0.916 0.500 0.831
O 4b 0.835 0.745 0.665
O 2a 0.750 0.000 0.745
O 2a 0.919 0.000 0.581
O 2a 0.751 0.500 0.503
O 2a 0.583 0.500 0.662
O 2a 0.916 0.500 0.583
O 2a 0.585 0.000 0.416
O 2a 0.918 0.000 0.337
O 2a 0.749 0.000 0.495
O 2a 0.582 0.500 0.418
Sr has 12 O at 2.70–2.78 Å; Ti has 6 O at 1.89–1.99 Å; Ge has 6 O at 1.88–1.91 Å; Ru has 6 O at 1.92–1.98 Å.
By those neighbours, the Sr polyhedra share corners and faces with one another and form a three-dimensional network; no two Ti share an anion; no two Ge share an anion; no two Ru share an anion. All the bonds between cations and anions together form a three-dimensional network.

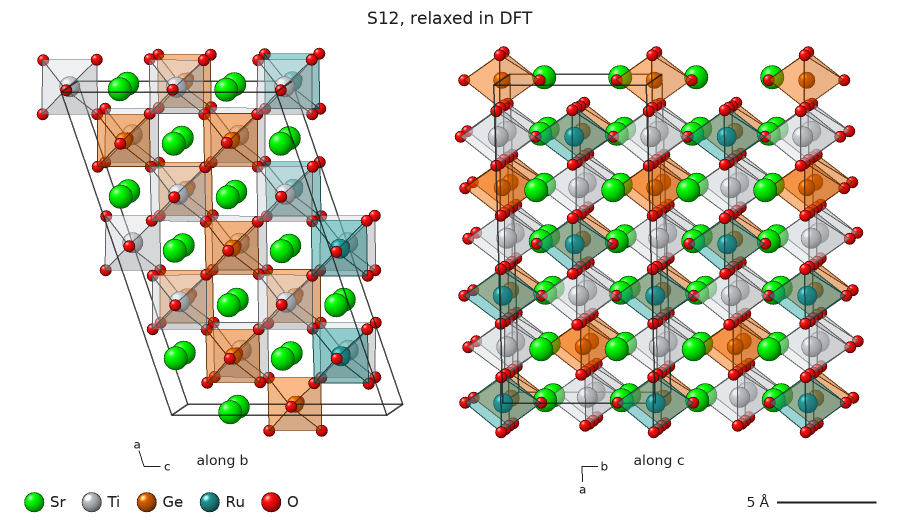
S12, relaxed in DFT, seen along b (left) and along c (right), with its conventional cell outlined. Polyhedra are drawn round Ti, Ge and Ru, and the bonds of Sr are left out.

Volume 11.56 Å³/atom. Energy +0.1 meV/atom above DFT's lowest, where the learned potential had +0.5 above its own lowest of these.
On the final k-mesh, 4×3×3, the largest force is 0.070 eV/Å.
The gap is 0.24 eV, and the smallest direct one 0.41 eV.
The valence top lies at k = (0.500, 0.000, 0.000) in the calculated cell's axes in the down spin, and is 66% Ru d, 27% O p and 3% Ti d. Its inverse masses along x, y and z are 0.01, 2.45 and 0.02 per electron mass.
The conduction bottom lies at k = (0.000, 0.000, 0.000) in the calculated cell's axes in the down spin, and is 56% Ru d, 20% Ti d and 20% O p. Its inverse masses along x, y and z are 0.18, 1.11 and 0.61 per electron mass.
The net moment's size is 4.00 μB for the 60 atoms, with O 0.00 to 0.14 and Ru 1.34 to 1.38 in the atoms' spheres.
The relaxation and the bands in r²SCAN+rVV10 took 10411 s on 60 CPU cores (Intel(R) Xeon(R) Processor), not counting earlier runs of it.
The density of states per eV and atom, smeared by 0.1 eV, against the energy in eV from the valence top. An orbital's share counts only what lies in the atoms' spheres. Energies with no states are left out. Columns: total, O p, Ti d, Ge p, Sr d, Ru d, up, down.
-7.6: 0.03 0.01 0.00 0.00 0.00 0.01 0.02 0.01
-7.4: 0.09 0.05 0.00 0.00 0.00 0.02 0.07 0.03
-7.2: 0.21 0.11 0.01 0.01 0.00 0.05 0.11 0.10
-7.0: 0.28 0.14 0.01 0.01 0.00 0.04 0.15 0.13
-6.8: 0.48 0.24 0.03 0.03 0.00 0.04 0.26 0.21
-6.6: 0.62 0.31 0.04 0.04 0.01 0.06 0.39 0.24
-6.4: 0.64 0.33 0.04 0.05 0.01 0.04 0.34 0.30
-6.2: 0.62 0.32 0.03 0.05 0.01 0.04 0.30 0.32
-6.0: 0.61 0.31 0.01 0.04 0.01 0.04 0.29 0.32
-5.8: 0.31 0.16 0.01 0.01 0.00 0.02 0.09 0.22
-5.6: 0.23 0.11 0.01 0.00 0.00 0.02 0.07 0.15
-5.4: 0.32 0.17 0.02 0.00 0.01 0.01 0.20 0.13
-5.2: 0.58 0.32 0.04 0.00 0.01 0.01 0.29 0.29
-5.0: 0.59 0.34 0.03 0.00 0.01 0.01 0.29 0.30
-4.8: 0.68 0.38 0.04 0.00 0.01 0.01 0.36 0.32
-4.6: 0.79 0.44 0.06 0.00 0.02 0.01 0.39 0.40
-4.4: 0.73 0.42 0.06 0.00 0.02 0.01 0.35 0.38
-4.2: 0.75 0.46 0.04 0.00 0.01 0.01 0.39 0.36
-4.0: 0.76 0.47 0.03 0.00 0.01 0.01 0.37 0.39
-3.8: 0.70 0.44 0.02 0.00 0.02 0.01 0.35 0.35
-3.6: 0.64 0.41 0.01 0.00 0.02 0.01 0.32 0.32
-3.4: 0.61 0.40 0.01 0.00 0.01 0.00 0.31 0.30
-3.2: 0.64 0.43 0.01 0.00 0.01 0.01 0.35 0.29
-3.0: 0.84 0.58 0.01 0.00 0.02 0.01 0.43 0.41
-2.8: 1.01 0.71 0.01 0.00 0.02 0.01 0.49 0.52
-2.6: 1.02 0.74 0.01 0.00 0.02 0.01 0.52 0.51
-2.4: 0.87 0.64 0.01 0.00 0.01 0.00 0.41 0.46
-2.2: 0.70 0.52 0.00 0.00 0.01 0.00 0.33 0.37
-2.0: 0.38 0.29 0.00 0.00 0.01 0.00 0.17 0.20
-1.8: 0.41 0.32 0.00 0.00 0.01 0.00 0.20 0.21
-1.6: 0.19 0.15 0.00 0.00 0.00 0.00 0.08 0.11
-1.4: 0.08 0.03 0.00 0.00 0.00 0.03 0.07 0.01
-1.2: 0.21 0.07 0.01 0.00 0.00 0.10 0.21 0.00
-1.0: 0.05 0.02 0.00 0.00 0.00 0.02 0.05 0.00
-0.8: 0.08 0.02 0.00 0.00 0.00 0.04 0.08 0.00
-0.6: 0.09 0.03 0.00 0.00 0.00 0.04 0.08 0.01
-0.4: 0.04 0.01 0.00 0.00 0.00 0.02 0.00 0.04
-0.2: 0.09 0.02 0.01 0.00 0.00 0.05 0.00 0.09
0.0: 0.03 0.01 0.00 0.00 0.00 0.02 0.00 0.03
0.2: 0.03 0.01 0.00 0.00 0.00 0.01 0.00 0.03
0.4: 0.19 0.04 0.02 0.00 0.00 0.10 0.00 0.19
0.6: 0.12 0.03 0.01 0.00 0.00 0.06 0.00 0.12
1.8: 0.15 0.01 0.11 0.00 0.00 0.00 0.09 0.06
2.0: 0.75 0.08 0.53 0.00 0.01 0.02 0.41 0.33
2.2: 1.10 0.13 0.75 0.00 0.01 0.05 0.58 0.52
2.4: 0.97 0.13 0.64 0.00 0.01 0.06 0.47 0.50
2.6: 0.40 0.06 0.22 0.00 0.00 0.05 0.19 0.21
2.8: 0.16 0.02 0.06 0.00 0.00 0.05 0.06 0.10
3.0: 0.14 0.02 0.05 0.00 0.00 0.04 0.05 0.08
3.2: 0.12 0.02 0.04 0.00 0.00 0.03 0.06 0.06
3.4: 0.11 0.02 0.04 0.00 0.00 0.02 0.04 0.06
3.6: 0.11 0.02 0.04 0.00 0.00 0.02 0.06 0.06
3.8: 0.12 0.02 0.05 0.00 0.00 0.01 0.05 0.07
4.0: 0.09 0.01 0.04 0.00 0.00 0.01 0.04 0.05
4.2: 0.06 0.01 0.03 0.00 0.00 0.00 0.03 0.03
4.4: 0.08 0.01 0.04 0.00 0.00 0.00 0.04 0.04
4.6: 0.17 0.02 0.11 0.01 0.01 0.00 0.09 0.08
4.8: 0.30 0.04 0.16 0.01 0.03 0.01 0.15 0.15
5.0: 0.29 0.04 0.14 0.01 0.04 0.01 0.15 0.15
5.2: 0.18 0.03 0.08 0.00 0.02 0.01 0.10 0.09
5.4: 0.22 0.03 0.07 0.00 0.05 0.01 0.12 0.11
5.6: 0.26 0.04 0.06 0.00 0.07 0.01 0.13 0.13
5.8: 0.27 0.04 0.05 0.00 0.08 0.01 0.14 0.13
6.0: 0.29 0.04 0.05 0.00 0.09 0.01 0.14 0.14
6.2: 0.34 0.05 0.05 0.00 0.12 0.01 0.17 0.17
6.4: 0.43 0.06 0.03 0.00 0.19 0.01 0.22 0.22
6.6: 0.57 0.06 0.03 0.00 0.27 0.00 0.28 0.28
6.8: 0.63 0.07 0.03 0.00 0.31 0.00 0.32 0.31
7.0: 0.77 0.08 0.03 0.00 0.39 0.00 0.38 0.38

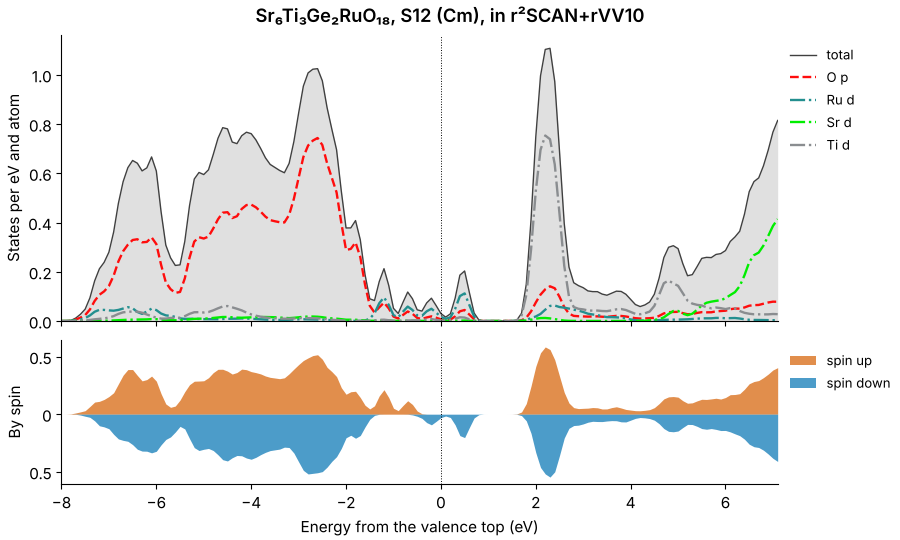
Density of states of S12, smeared by 0.1 eV. The gap on the k-mesh is 0.24 eV. The valence top has most weight on Ru d, and the conduction bottom on Ru d. No bands along a path were calculated for this cell of 60 atoms.

S1335, an ordered state, has 60 atoms in the cell that was calculated.
Relaxed:
P1; a 9.586, b 9.587, c 9.801, α 70.1, β 81.7, γ 60.1
Sr 0.996 0.131 0.605
Sr 0.335 0.198 0.400
Sr 0.009 0.273 0.150
Sr 0.327 0.055 0.855
Sr 0.657 0.809 0.609
Sr 0.999 0.868 0.400
Sr 0.673 0.947 0.151
Sr 0.993 0.726 0.847
Sr 0.333 0.467 0.607
Sr 0.670 0.528 0.400
Sr 0.339 0.608 0.154
Sr 0.661 0.388 0.851
Ti 0.333 0.330 0.005
Ti 0.989 0.419 0.773
Ti 0.003 0.998 0.005
Ti 0.653 0.086 0.782
Ti 0.677 0.656 0.002
Ti 0.320 0.751 0.788
Ge 0.335 0.830 0.508
Ge 0.014 0.580 0.220
Ge 0.665 0.168 0.499
Ge 0.681 0.245 0.223
Ru 0.353 0.905 0.229
Ru 0.998 0.500 0.504
O 0.156 0.296 0.649
O 0.328 0.956 0.620
O 0.830 0.461 0.623
O 0.188 0.027 0.355
O 0.005 0.381 0.370
O 0.497 0.865 0.386
O 0.535 0.752 0.151
O 0.357 0.113 0.098
O 0.188 0.943 0.099
O 0.799 0.582 0.848
O 0.975 0.227 0.896
O 0.140 0.395 0.895
O 0.813 0.973 0.640
O 0.992 0.631 0.623
O 0.504 0.134 0.615
O 0.853 0.697 0.343
O 0.672 0.050 0.373
O 0.160 0.541 0.370
O 0.194 0.424 0.150
O 0.022 0.771 0.100
O 0.865 0.604 0.099
O 0.469 0.249 0.849
O 0.642 0.892 0.895
O 0.807 0.060 0.894
O 0.480 0.637 0.650
O 0.659 0.291 0.615
O 0.171 0.800 0.618
O 0.523 0.361 0.348
O 0.342 0.708 0.385
O 0.826 0.203 0.374
O 0.858 0.091 0.148
O 0.695 0.436 0.104
O 0.529 0.277 0.101
O 0.133 0.916 0.849
O 0.306 0.562 0.898
O 0.473 0.727 0.902
Sr has 9 to 11 O at 2.45–2.99 Å (uncounted ones from 2.96); Ti has 6 O at 1.83–2.13 Å; Ge has 6 O at 1.85–2.00 Å; Ru has 6 O at 1.90–2.02 Å; Ti–Ru contacts of 2.49 Å; Ti–Ge contacts of 2.58–2.61 Å.
By those neighbours, the Sr polyhedra share corners, edges and faces with one another and form a three-dimensional network; the Ti polyhedra share corners with one another and form sheets; the Ge polyhedra share faces with one another and form isolated groups; no two Ru share an anion. All the bonds between cations and anions together form a three-dimensional network.
Volume 12.22 Å³/atom. Energy +57.5 meV/atom above DFT's lowest, where the learned potential had +53.7 above its own lowest of these.
On the final k-mesh, 3×3×3, the largest force is 0.015 eV/Å.
The gap is 0.71 eV, and direct to within 0.005 eV.
The valence top lies at k = (0.333, 0.333, 0.333) in the calculated cell's axes in the down spin, and is 63% Ru d, 28% O p and 5% Ti d. Its inverse masses along x, y and z are 0.05, 0.09 and 0.09 per electron mass.
The conduction bottom lies at k = (-0.333, 0.333, 0.333) in the calculated cell's axes in the down spin, and is 66% Ru d, 21% O p and 10% Ti d. Its inverse masses along x, y and z are 0.09, 0.11 and 0.13 per electron mass.
The net moment's size is 4.00 μB for the 60 atoms, with O 0.00 to 0.17 and Ru 1.38 to 1.41 in the atoms' spheres.
The relaxation and the bands in r²SCAN+rVV10 took 334.12 CPU core-hours.

S19, an ordering of polymorph F1, has 60 atoms in the cell that was calculated.
Its relaxation, from the learned potential's structure, with the volume in Å³/atom, the pressure in GPa, the largest force in eV/Å and the energy in meV/atom above the last step's:
11.468 +1.79 0.137 +0.63
11.571 +0.11 0.114 +0.02
11.583 -0.16 0.110 +0.02
11.575 +0.07 0.003 0.00
Relaxed:
Cm; a 17.275, b 7.755, c 10.928, α 90.0, β 108.4, γ 90.0
Sr 4b 0.500 0.750 0.751
Sr 4b 0.834 0.250 0.417
Sr 4b 0.999 0.249 0.250
Sr 4b 0.833 0.248 0.916
Sr 4b 0.666 0.250 0.081
Sr 4b 0.667 0.249 0.585
Ti 2a 0.834 0.500 0.165
Ti 2a 0.999 0.000 0.998
Ti 2a 0.998 0.000 0.503
Ti 2a 0.668 0.000 0.337
Ti 2a 0.667 0.000 0.833
Ti 2a 0.832 0.500 0.665
Ge 2a 0.667 0.500 0.833
Ge 2a 0.833 0.000 0.167
Ge 2a 0.833 0.000 0.668
Ge 2a 0.000 0.500 0.500
Ru 2a 0.500 0.000 0.000
Ru 2a 0.666 0.500 0.333
O 2a 0.751 0.000 0.749
O 4b 0.834 0.245 0.668
O 4b 0.000 0.253 0.500
O 2a 0.917 0.500 0.834
O 2a 0.583 0.000 0.663
O 2a 0.750 0.500 0.753
O 2a 0.585 0.500 0.912
O 2a 0.751 0.000 0.002
O 2a 0.914 0.000 0.830
O 4b 0.999 0.245 0.998
O 4b 0.832 0.246 0.168
O 2a 0.585 0.000 0.914
O 2a 0.915 0.500 0.086
O 4b 0.668 0.255 0.832
O 2a 0.582 0.500 0.163
O 2a 0.748 0.500 0.999
O 2a 0.914 0.000 0.086
O 2a 0.751 0.000 0.249
O 2a 0.917 0.500 0.337
O 2a 0.583 0.000 0.166
O 4b 0.666 0.245 0.334
O 2a 0.749 0.500 0.251
O 2a 0.582 0.500 0.415
O 2a 0.752 0.000 0.504
O 2a 0.915 0.000 0.332
O 2a 0.581 0.000 0.418
O 2a 0.919 0.500 0.583
O 2a 0.585 0.500 0.667
O 2a 0.751 0.500 0.504
O 2a 0.916 0.000 0.586
Sr has 12 O at 2.69–2.77 Å; Ti has 6 O at 1.86–1.99 Å; Ge has 6 O at 1.87–1.91 Å; Ru has 6 O at 1.92–1.98 Å.
By those neighbours, the Sr polyhedra share corners and faces with one another and form a three-dimensional network; no two Ti share an anion; no two Ge share an anion; no two Ru share an anion. All the bonds between cations and anions together form a three-dimensional network.

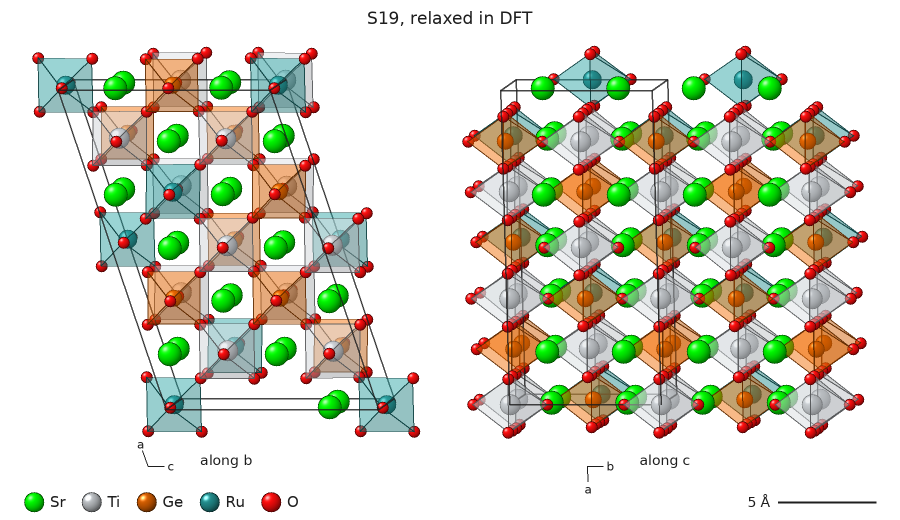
S19, relaxed in DFT, seen along b (left) and along c (right), with its conventional cell outlined. Polyhedra are drawn round Ti, Ge and Ru, and the bonds of Sr are left out.

Volume 11.58 Å³/atom. Energy +1.4 meV/atom above DFT's lowest, where the learned potential had +1.2 above its own lowest of these.
On the final k-mesh, 4×3×3, the largest force is 0.053 eV/Å.
The gap is 0.25 eV, and the smallest direct one 0.30 eV.
The valence top lies at k = (0.500, 0.333, 0.000) in the calculated cell's axes in the down spin, and is 66% Ru d, 27% O p and 4% Ti d. Its inverse masses along x, y and z are 0.01, 0.89 and 0.03 per electron mass.
The conduction bottom lies at k = (0.000, 0.000, 0.000) in the calculated cell's axes in the down spin, and is 57% Ru d, 20% Ti d and 19% O p. Its inverse masses along x, y and z are 1.03, 0.05 and 1.14 per electron mass.
The net moment's size is 4.00 μB for the 60 atoms, with O 0.00 to 0.15 and Ru 1.30 to 1.42 in the atoms' spheres.
The relaxation and the bands in r²SCAN+rVV10 took 154.9 CPU core-hours.
The density of states per eV and atom, smeared by 0.1 eV, against the energy in eV from the valence top. An orbital's share counts only what lies in the atoms' spheres. Energies with no states are left out. Columns: total, O p, Ti d, Ge p, Sr d, Ru d, up, down.
-7.6: 0.01 0.01 0.00 0.00 0.00 0.00 0.01 0.00
-7.4: 0.13 0.07 0.01 0.00 0.00 0.03 0.09 0.04
-7.2: 0.18 0.09 0.01 0.00 0.00 0.04 0.08 0.10
-7.0: 0.20 0.10 0.01 0.01 0.00 0.03 0.11 0.09
-6.8: 0.45 0.23 0.02 0.03 0.00 0.05 0.26 0.19
-6.6: 0.63 0.31 0.04 0.04 0.00 0.06 0.38 0.25
-6.4: 0.64 0.33 0.04 0.05 0.01 0.04 0.35 0.29
-6.2: 0.63 0.33 0.03 0.05 0.01 0.03 0.30 0.33
-6.0: 0.65 0.33 0.02 0.05 0.01 0.04 0.30 0.34
-5.8: 0.35 0.18 0.01 0.02 0.00 0.03 0.11 0.25
-5.6: 0.21 0.11 0.01 0.00 0.00 0.02 0.07 0.15
-5.4: 0.35 0.19 0.03 0.00 0.00 0.01 0.20 0.15
-5.2: 0.47 0.25 0.03 0.00 0.01 0.01 0.24 0.23
-5.0: 0.47 0.26 0.03 0.00 0.01 0.01 0.23 0.24
-4.8: 0.72 0.41 0.04 0.00 0.01 0.01 0.39 0.33
-4.6: 0.88 0.50 0.06 0.00 0.02 0.01 0.43 0.45
-4.4: 0.79 0.45 0.06 0.00 0.02 0.01 0.38 0.41
-4.2: 0.71 0.42 0.04 0.00 0.01 0.01 0.36 0.35
-4.0: 0.76 0.47 0.03 0.00 0.01 0.01 0.37 0.39
-3.8: 0.68 0.43 0.02 0.00 0.02 0.01 0.34 0.34
-3.6: 0.65 0.42 0.01 0.00 0.02 0.01 0.33 0.33
-3.4: 0.61 0.40 0.01 0.00 0.01 0.00 0.31 0.30
-3.2: 0.61 0.41 0.01 0.00 0.01 0.00 0.32 0.28
-3.0: 0.81 0.55 0.01 0.00 0.01 0.01 0.42 0.39
-2.8: 1.05 0.73 0.01 0.00 0.02 0.01 0.52 0.53
-2.6: 1.03 0.75 0.01 0.00 0.02 0.01 0.52 0.52
-2.4: 0.86 0.63 0.01 0.00 0.01 0.00 0.40 0.46
-2.2: 0.70 0.53 0.00 0.00 0.01 0.00 0.33 0.37
-2.0: 0.46 0.35 0.00 0.00 0.01 0.00 0.23 0.24
-1.8: 0.41 0.32 0.00 0.00 0.01 0.00 0.20 0.21
-1.6: 0.22 0.17 0.00 0.00 0.00 0.00 0.09 0.13
-1.4: 0.06 0.03 0.00 0.00 0.00 0.02 0.05 0.02
-1.2: 0.20 0.07 0.01 0.00 0.00 0.09 0.20 0.00
-1.0: 0.09 0.03 0.00 0.00 0.00 0.04 0.09 0.00
-0.8: 0.05 0.02 0.00 0.00 0.00 0.03 0.05 0.00
-0.6: 0.11 0.03 0.00 0.00 0.00 0.06 0.11 0.01
-0.4: 0.05 0.01 0.00 0.00 0.00 0.02 0.02 0.03
-0.2: 0.08 0.02 0.01 0.00 0.00 0.04 0.00 0.08
0.0: 0.05 0.01 0.00 0.00 0.00 0.03 0.00 0.05
0.2: 0.03 0.01 0.00 0.00 0.00 0.01 0.00 0.03
0.4: 0.13 0.03 0.01 0.00 0.00 0.07 0.00 0.13
0.6: 0.15 0.03 0.01 0.00 0.00 0.08 0.00 0.15
0.8: 0.03 0.01 0.00 0.00 0.00 0.02 0.00 0.03
1.6: 0.01 0.00 0.01 0.00 0.00 0.00 0.00 0.00
1.8: 0.16 0.01 0.11 0.00 0.00 0.00 0.10 0.07
2.0: 0.60 0.06 0.43 0.00 0.01 0.01 0.34 0.27
2.2: 1.03 0.12 0.71 0.00 0.01 0.04 0.58 0.46
2.4: 0.97 0.13 0.64 0.00 0.01 0.06 0.45 0.52
2.6: 0.49 0.07 0.31 0.00 0.00 0.05 0.21 0.28
2.8: 0.19 0.03 0.08 0.00 0.00 0.04 0.09 0.10
3.0: 0.14 0.02 0.05 0.00 0.00 0.03 0.07 0.07
3.2: 0.15 0.02 0.05 0.00 0.00 0.04 0.07 0.08
3.4: 0.14 0.02 0.05 0.00 0.00 0.03 0.07 0.07
3.6: 0.13 0.02 0.05 0.00 0.00 0.02 0.05 0.08
3.8: 0.11 0.02 0.05 0.00 0.00 0.01 0.05 0.07
4.0: 0.10 0.02 0.04 0.00 0.00 0.01 0.04 0.05
4.2: 0.08 0.01 0.04 0.00 0.00 0.01 0.04 0.04
4.4: 0.08 0.01 0.04 0.00 0.00 0.00 0.04 0.04
4.6: 0.18 0.02 0.11 0.01 0.01 0.00 0.09 0.09
4.8: 0.28 0.03 0.16 0.01 0.02 0.00 0.14 0.14
5.0: 0.28 0.03 0.13 0.01 0.04 0.01 0.14 0.14
5.2: 0.17 0.02 0.07 0.00 0.02 0.01 0.08 0.08
5.4: 0.17 0.02 0.05 0.00 0.04 0.01 0.09 0.08
5.6: 0.24 0.03 0.05 0.00 0.07 0.01 0.12 0.12
5.8: 0.27 0.04 0.05 0.00 0.08 0.01 0.13 0.13
6.0: 0.28 0.04 0.05 0.00 0.09 0.01 0.14 0.14

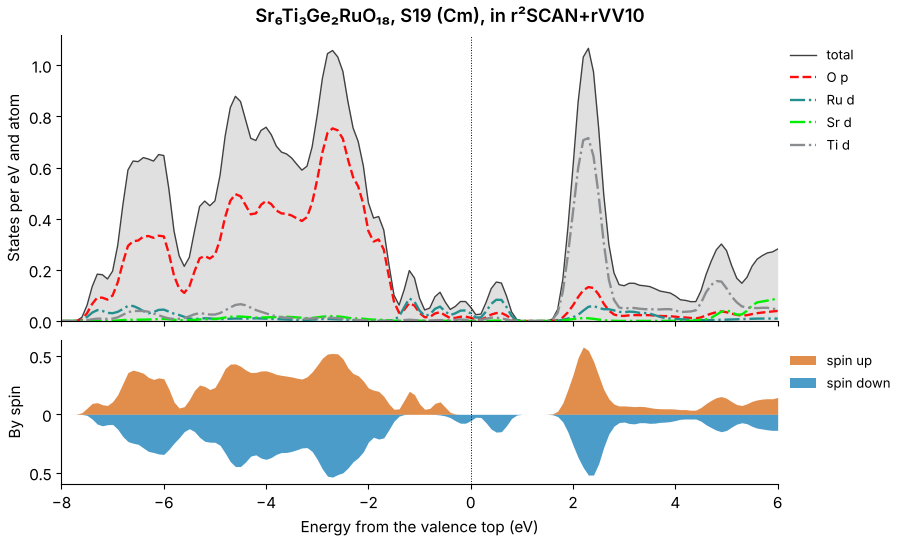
Density of states of S19, smeared by 0.1 eV. The gap on the k-mesh is 0.25 eV. The valence top has most weight on Ru d, and the conduction bottom on Ru d. No bands along a path were calculated for this cell of 60 atoms.

S259, an ordering of polymorph F1, has 60 atoms in the cell that was calculated.
Its relaxation, from the learned potential's structure, with the volume in Å³/atom, the pressure in GPa, the largest force in eV/Å and the energy in meV/atom above the last step's:
11.460 +1.76 0.369 +3.39
11.556 +0.28 0.426 +1.34
11.683 -1.83 0.667 +1.86
11.556 +0.28 0.430 +1.34
11.569 +0.02 0.313 +0.60
11.572 -0.06 0.061 +0.39
11.572 -0.04 0.054 +0.39
11.569 +0.02 0.042 0.00
11.569 -0.10 0.081 +0.04
11.569 -0.03 0.043 +0.01
11.566 -0.03 0.025 0.00
Relaxed:
P-1; a 7.732, b 9.464, c 10.952, α 106.8, β 90.0, γ 114.1
Sr 2i 0.585 0.167 0.916
Sr 2i 0.417 0.835 0.583
Sr 2i 0.248 0.500 0.252
Sr 2i 0.082 0.166 0.917
Sr 2i 0.248 0.500 0.749
Sr 2i 0.083 0.165 0.415
Ti 2i 0.333 0.164 0.166
Ti 1g 0.000 0.500 0.500
Ti 2i 0.669 0.835 0.334
Ti 1h 0.500 0.500 0.500
Ge 2i 0.167 0.835 0.335
Ge 2i 0.832 0.165 0.168
Ru 1c 0.000 0.500 0.000
Ru 1e 0.500 0.500 0.000
O 2i 0.569 0.670 0.916
O 2i 0.416 0.841 0.824
O 2i 0.589 0.168 0.677
O 2i 0.254 0.996 0.997
O 2i 0.400 0.330 0.831
O 2i 0.107 0.671 0.914
O 2i 0.237 0.996 0.251
O 2i 0.080 0.170 0.159
O 2i 0.248 0.498 0.021
O 2i 0.921 0.331 0.331
O 2i 0.065 0.671 0.171
O 2i 0.763 0.003 0.249
O 2i 0.574 0.668 0.416
O 2i 0.261 0.997 0.498
O 2i 0.410 0.332 0.332
O 2i 0.248 0.498 0.507
O 2i 0.077 0.163 0.652
O 2i 0.094 0.669 0.415
Sr has 12 O at 2.53–2.98 Å; Ti has 6 O at 1.91–1.99 Å; Ge has 6 O at 1.88–1.91 Å; Ru has 6 O at 1.94–1.99 Å.
By those neighbours, the Sr polyhedra share corners and faces with one another and form a three-dimensional network; the Ti polyhedra share corners with one another and form chains; no two Ge share an anion; the Ru polyhedra share corners with one another and form chains. All the bonds between cations and anions together form a three-dimensional network.

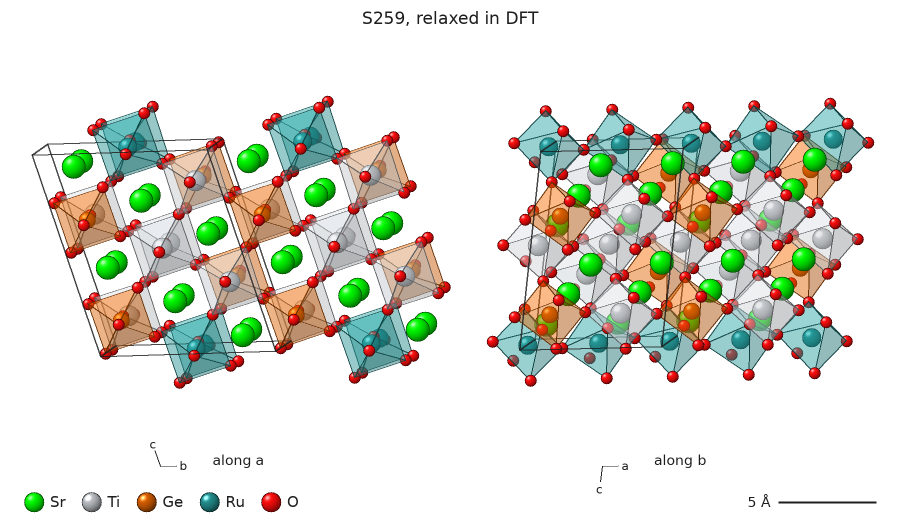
S259, relaxed in DFT, seen along a (left) and along b (right), with its conventional cell outlined. Polyhedra are drawn round Ti, Ge and Ru, and the bonds of Sr are left out.

Volume 11.57 Å³/atom. Energy +8.3 meV/atom above DFT's lowest, where the learned potential had +7.7 above its own lowest of these.
On the final k-mesh, 5×4×3, the largest force is 0.029 eV/Å.
The gap is 0.16 eV, and the smallest direct one 0.20 eV.
The valence top lies at k = (-0.400, 0.250, 0.000) in the calculated cell's axes in the down spin, and is 67% Ru d and 27% O p. Its inverse masses along x, y and z are -0.26, 0.08 and 0.12 per electron mass.
The conduction bottom lies at k = (0.000, 0.000, 0.000) in the calculated cell's axes in the down spin, and is 60% Ru d, 20% Ti d and 16% O p. Its inverse masses along x, y and z are 0.09, 0.93 and 1.19 per electron mass.
The net moment's size is 4.00 μB for the 60 atoms, with O 0.00 to 0.19 and Ru 1.28 to 1.46 in the atoms' spheres.
The relaxation and the bands in r²SCAN+rVV10 took 125.2 CPU core-hours.
The density of states per eV and atom, smeared by 0.1 eV, against the energy in eV from the valence top. An orbital's share counts only what lies in the atoms' spheres. Energies with no states are left out. Columns: total, O p, Ti d, Ge p, Sr d, Ru d, up, down.
-8.0: 0.03 0.01 0.00 0.00 0.00 0.01 0.02 0.01
-7.8: 0.03 0.02 0.00 0.00 0.00 0.01 0.02 0.02
-7.6: 0.03 0.01 0.00 0.00 0.00 0.01 0.00 0.03
-7.4: 0.07 0.04 0.00 0.01 0.00 0.01 0.06 0.02
-7.2: 0.28 0.14 0.01 0.02 0.00 0.04 0.16 0.12
-7.0: 0.30 0.15 0.01 0.02 0.00 0.03 0.14 0.15
-6.8: 0.43 0.22 0.02 0.03 0.00 0.04 0.25 0.18
-6.6: 0.46 0.24 0.03 0.04 0.00 0.03 0.26 0.20
-6.4: 0.61 0.31 0.03 0.05 0.01 0.03 0.33 0.28
-6.2: 0.55 0.29 0.03 0.04 0.01 0.03 0.26 0.29
-6.0: 0.44 0.22 0.02 0.02 0.01 0.04 0.21 0.23
-5.8: 0.28 0.15 0.02 0.01 0.00 0.01 0.13 0.15
-5.6: 0.50 0.26 0.05 0.00 0.01 0.02 0.24 0.27
-5.4: 0.46 0.24 0.04 0.00 0.01 0.02 0.23 0.23
-5.2: 0.55 0.30 0.03 0.00 0.01 0.02 0.28 0.27
-5.0: 0.74 0.40 0.05 0.00 0.01 0.02 0.37 0.37
-4.8: 0.75 0.41 0.05 0.00 0.01 0.02 0.35 0.39
-4.6: 0.79 0.45 0.05 0.00 0.02 0.01 0.38 0.40
-4.4: 0.74 0.43 0.04 0.00 0.02 0.01 0.37 0.37
-4.2: 0.71 0.44 0.03 0.00 0.01 0.01 0.36 0.35
-4.0: 0.74 0.46 0.02 0.00 0.02 0.01 0.38 0.36
-3.8: 0.69 0.44 0.02 0.00 0.02 0.01 0.34 0.35
-3.6: 0.60 0.39 0.01 0.00 0.01 0.01 0.30 0.30
-3.4: 0.58 0.38 0.01 0.00 0.01 0.00 0.30 0.28
-3.2: 0.70 0.47 0.01 0.00 0.01 0.01 0.36 0.34
-3.0: 0.91 0.63 0.01 0.00 0.02 0.01 0.47 0.44
-2.8: 0.98 0.70 0.01 0.00 0.02 0.01 0.49 0.50
-2.6: 1.05 0.76 0.01 0.00 0.02 0.01 0.51 0.54
-2.4: 0.86 0.64 0.01 0.00 0.01 0.00 0.41 0.45
-2.2: 0.61 0.46 0.00 0.00 0.01 0.00 0.28 0.33
-2.0: 0.44 0.34 0.00 0.00 0.01 0.00 0.21 0.22
-1.8: 0.34 0.27 0.00 0.00 0.00 0.00 0.15 0.19
-1.6: 0.10 0.07 0.00 0.00 0.00 0.01 0.05 0.05
-1.4: 0.12 0.04 0.00 0.00 0.00 0.05 0.12 0.00
-1.2: 0.15 0.06 0.00 0.00 0.00 0.07 0.15 0.00
-1.0: 0.04 0.01 0.00 0.00 0.00 0.02 0.04 0.00
-0.8: 0.05 0.01 0.00 0.00 0.00 0.03 0.05 0.00
-0.6: 0.07 0.02 0.00 0.00 0.00 0.04 0.05 0.03
-0.4: 0.12 0.03 0.00 0.00 0.00 0.07 0.06 0.06
-0.2: 0.03 0.01 0.00 0.00 0.00 0.02 0.01 0.02
0.0: 0.05 0.01 0.00 0.00 0.00 0.03 0.00 0.05
0.2: 0.04 0.01 0.01 0.00 0.00 0.02 0.00 0.04
0.4: 0.11 0.02 0.01 0.00 0.00 0.07 0.00 0.11
0.6: 0.08 0.02 0.00 0.00 0.00 0.05 0.00 0.08
0.8: 0.05 0.01 0.00 0.00 0.00 0.03 0.00 0.05
1.0: 0.04 0.01 0.00 0.00 0.00 0.02 0.00 0.04
1.2: 0.07 0.01 0.04 0.00 0.00 0.01 0.04 0.03
1.4: 0.17 0.01 0.12 0.00 0.00 0.01 0.10 0.07
1.6: 0.27 0.03 0.16 0.00 0.00 0.03 0.16 0.10
1.8: 0.32 0.04 0.19 0.00 0.00 0.03 0.15 0.17
2.0: 0.78 0.09 0.54 0.00 0.01 0.03 0.39 0.39
2.2: 0.77 0.10 0.52 0.00 0.01 0.03 0.39 0.38
2.4: 0.45 0.07 0.27 0.00 0.00 0.04 0.20 0.24
2.6: 0.34 0.05 0.20 0.00 0.00 0.04 0.18 0.16
2.8: 0.32 0.04 0.21 0.00 0.00 0.02 0.14 0.18
3.0: 0.09 0.01 0.05 0.00 0.00 0.01 0.04 0.05
3.2: 0.12 0.02 0.05 0.00 0.00 0.02 0.06 0.06
3.4: 0.13 0.02 0.06 0.00 0.00 0.01 0.06 0.07
3.6: 0.13 0.02 0.07 0.00 0.00 0.01 0.06 0.07
3.8: 0.15 0.02 0.09 0.00 0.00 0.01 0.08 0.08
4.0: 0.15 0.02 0.09 0.00 0.00 0.01 0.07 0.07
4.2: 0.13 0.02 0.08 0.00 0.00 0.01 0.07 0.06
4.4: 0.17 0.03 0.10 0.01 0.00 0.01 0.09 0.09
4.6: 0.19 0.03 0.11 0.01 0.01 0.01 0.09 0.10
4.8: 0.20 0.02 0.10 0.01 0.02 0.01 0.10 0.10
5.0: 0.17 0.02 0.08 0.00 0.03 0.01 0.09 0.08
5.2: 0.21 0.03 0.07 0.00 0.04 0.01 0.11 0.10
5.4: 0.22 0.03 0.05 0.00 0.05 0.01 0.12 0.10
5.6: 0.23 0.04 0.05 0.00 0.06 0.01 0.11 0.12
5.8: 0.24 0.04 0.04 0.00 0.07 0.01 0.11 0.13
6.0: 0.29 0.04 0.04 0.00 0.11 0.00 0.15 0.14

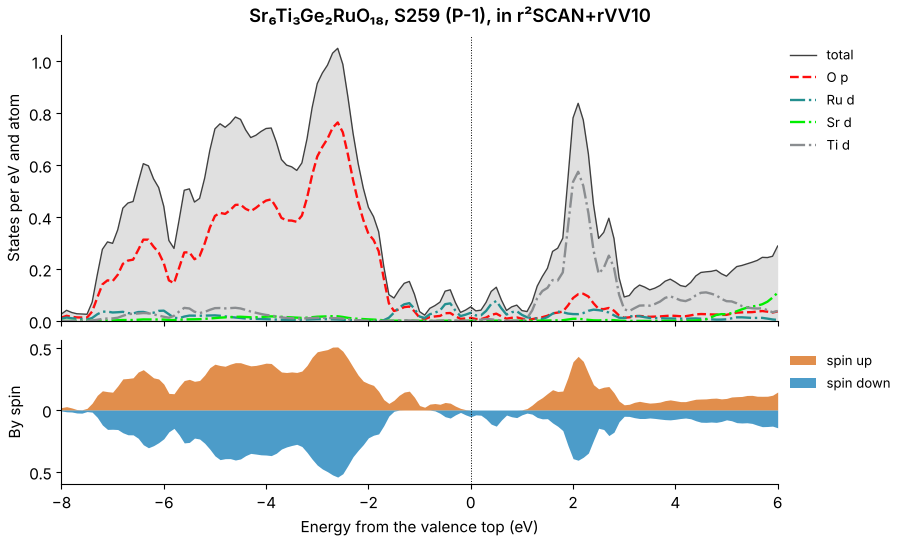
Density of states of S259, smeared by 0.1 eV. The gap on the k-mesh is 0.16 eV. The valence top has most weight on Ru d, and the conduction bottom on Ru d. No bands along a path were calculated for this cell of 60 atoms.

S545, an ordering of polymorph F1, has 60 atoms in the cell that was calculated.
Relaxed:
Cm; a 17.285, b 7.736, c 10.947, α 90.0, β 108.3, γ 90.0
Sr 4b 0.001 0.252 0.748
Sr 4b 0.334 0.750 0.417
Sr 4b 0.499 0.749 0.251
Sr 4b 0.333 0.747 0.919
Sr 4b 0.168 0.749 0.085
Sr 4b 0.167 0.748 0.584
Ti 2a 0.499 0.000 0.001
Ti 2a 0.167 0.000 0.834
Ti 2a 0.333 0.000 0.169
Ti 2a 0.000 0.000 0.500
Ti 2a 0.166 0.500 0.334
Ti 2a 0.334 0.000 0.667
Ge 2a 0.168 0.000 0.337
Ge 2a 0.333 0.500 0.171
Ge 2a 0.334 0.500 0.664
Ge 2a 0.499 0.000 0.498
Ru 2a 0.000 0.000 0.001
Ru 2a 0.168 0.500 0.833
O 2a 0.254 0.500 0.750
O 4b 0.335 0.744 0.667
O 4b 0.500 0.753 0.498
O 2a 0.418 0.000 0.832
O 2a 0.081 0.500 0.660
O 2a 0.253 0.000 0.751
O 2a 0.084 0.000 0.914
O 2a 0.253 0.500 0.008
O 2a 0.416 0.500 0.833
O 4b 0.000 0.254 0.001
O 4b 0.333 0.746 0.171
O 2a 0.085 0.500 0.916
O 2a 0.416 0.000 0.085
O 4b 0.169 0.755 0.832
O 2a 0.085 0.000 0.167
O 2a 0.251 0.000 0.004
O 2a 0.414 0.500 0.089
O 2a 0.251 0.500 0.251
O 2a 0.418 0.000 0.337
O 2a 0.085 0.500 0.168
O 4b 0.166 0.755 0.334
O 2a 0.248 0.000 0.254
O 2a 0.083 0.000 0.411
O 2a 0.252 0.500 0.504
O 2a 0.414 0.500 0.332
O 2a 0.082 0.500 0.418
O 2a 0.418 0.000 0.581
O 2a 0.083 0.000 0.662
O 2a 0.248 0.000 0.499
O 2a 0.417 0.500 0.587
Sr has 12 O at 2.69–2.78 Å; Ti has 6 O at 1.90–1.99 Å; Ge has 6 O at 1.88–1.96 Å; Ru has 6 O at 1.91–2.01 Å.
By those neighbours, the Sr polyhedra share corners and faces with one another and form a three-dimensional network; the Ti polyhedra share corners with one another and form isolated groups; no two Ge share an anion; no two Ru share an anion. All the bonds between cations and anions together form a three-dimensional network.
Volume 11.58 Å³/atom. Energy +11.0 meV/atom above DFT's lowest, where the learned potential had +10.3 above its own lowest of these.
On the final k-mesh, 5×4×3, the largest force is 0.045 eV/Å.
The gap is 0.24 eV, and the smallest direct one 0.28 eV.
The valence top lies at k = (-0.400, 0.250, 0.000) in the calculated cell's axes in the down spin, and is 67% Ru d and 28% O p. Its inverse masses along x, y and z are 0.03, 0.93 and 0.13 per electron mass.
The conduction bottom lies at k = (0.000, 0.000, 0.000) in the calculated cell's axes in the down spin, and is 60% Ru d, 20% O p and 17% Ti d. Its inverse masses along x, y and z are 0.08, 1.13 and 0.29 per electron mass.
The net moment's size is 4.00 μB for the 60 atoms, with O 0.00 to 0.15 and Ru 1.31 to 1.44 in the atoms' spheres.
The relaxation and the bands in r²SCAN+rVV10 took 185.18 CPU core-hours.

S8, one ordering of polymorph F1, has 30 atoms in the cell that was calculated.
Its relaxation, from the learned potential's structure, with the volume in Å³/atom, the pressure in GPa, the largest force in eV/Å and the energy in meV/atom above the last step's:
11.453 +1.79 0.079 +0.70
11.555 -0.01 0.055 +0.15
11.561 -0.15 0.065 +0.06
11.569 -0.06 0.619 +3.02
11.556 -0.14 0.041 0.00
11.548 +0.01 0.085 +0.03
11.552 +0.08 0.007 0.00
Relaxed:
C2/m; a 7.710, b 23.243, c 5.460, α 90.0, β 134.9, γ 90.0
Sr 4h 0.000 0.585 0.500
Sr 4h 0.500 0.585 0.500
Sr 4h 0.500 0.750 0.500
Ti 4g 0.500 0.668 0.000
Ti 2b 0.500 0.000 0.000
Ge 4g 0.500 0.833 0.000
Ru 2a 0.000 0.000 0.000
O 4i 0.724 0.000 0.948
O 8j 0.749 0.667 0.991
O 4g 0.000 0.586 0.000
O 4g 0.500 0.585 0.000
O 8j 0.759 0.668 0.508
O 4i 0.771 0.000 0.492
O 4g 0.500 0.751 0.000
Sr has 12 O at 2.63–2.91 Å; Ti has 6 O at 1.91–1.99 Å; Ge has 6 O at 1.89–1.90 Å; Ru has 6 O at 1.94–1.98 Å.
By those neighbours, the Sr polyhedra share corners and faces with one another and form a three-dimensional network; no two Ti share an anion; no two Ge share an anion; no two Ru share an anion. All the bonds between cations and anions together form a three-dimensional network.

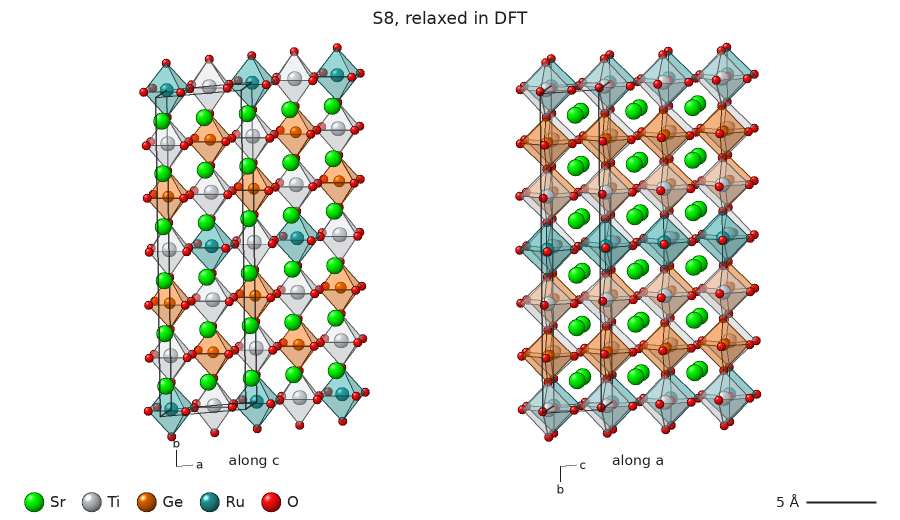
S8, relaxed in DFT, seen along c (left) and along a (right), with its conventional cell outlined. Polyhedra are drawn round Ti, Ge and Ru, and the bonds of Sr are left out.

Volume 11.55 Å³/atom. Energy +1.6 meV/atom above DFT's lowest, where the learned potential had +0.1 above its own lowest of these.
On the final k-mesh, 6×6×3, the largest force is 0.070 eV/Å.
It is a metal, with 0.093 states per eV and atom at the Fermi level (0.000 up and 0.093 down), whose weight in the atoms' spheres is 63% Ru d, 25% O p and 8% Ti d.
The net moment's size is 2.00 μB for the 30 atoms, with O 0.00 to 0.12 and Ru 1.38 in the atoms' spheres.
The relaxation and the bands in r²SCAN+rVV10 took 80.83 CPU core-hours.
The bands nearest the Fermi level, in eV from it, for the up spin:
Γ: -1.62 -1.58 -1.28 -0.93 1.46 1.67 1.70 1.94
A: -1.77 -1.33 -0.91 -0.56 1.86 1.91 1.93 2.14
I_2: -1.75 -1.31 -0.94 -0.56 1.92 1.92 1.95 2.05
I: -1.75 -1.31 -0.94 -0.56 1.92 1.92 1.95 2.05
M_2: -1.71 -1.29 -0.96 -0.56 1.84 1.90 1.98 2.13
Y: -1.62 -1.58 -1.23 -0.87 1.46 1.67 1.70 1.90
L_2: -2.11 -1.21 -1.11 -0.81 1.95 1.97 2.02 2.06
V_2: -2.12 -1.24 -1.11 -0.77 1.96 1.97 2.02 2.06
0.5 of the way from Γ to A: -1.73 -1.32 -1.03 -0.80 1.93 2.02 2.05 2.06
0.5 of the way from A to I_2: -1.78 -1.32 -0.92 -0.56 1.89 1.92 1.93 2.09
0.5 of the way from I to M_2: -1.72 -1.29 -0.95 -0.56 1.87 1.91 1.97 2.13
0.5 of the way from M_2 to Γ: -1.67 -1.21 -1.05 -0.95 1.98 1.98 2.03 2.05
0.5 of the way from Γ to Y: -1.62 -1.58 -1.25 -0.90 1.46 1.67 1.70 1.92
0.5 of the way from L_2 to Γ: -1.77 -1.50 -1.24 -0.86 1.85 1.85 1.98 2.02
0.5 of the way from Γ to V_2: -1.78 -1.50 -1.25 -0.85 1.85 1.85 1.97 2.02
The bands nearest the Fermi level, in eV from it, for the down spin:
Γ: -1.59 -1.57 -0.74 -0.21 0.20 1.67 1.70 1.83
A: -1.84 -1.68 -0.13 0.25 0.93 1.90 2.01 2.09
I_2: -1.74 -1.72 -0.16 0.28 0.93 1.96 1.99 2.14
I: -1.74 -1.72 -0.16 0.28 0.93 1.96 1.99 2.14
M_2: -1.85 -1.67 -0.19 0.32 0.93 1.93 2.02 2.04
Y: -1.62 -1.57 -0.74 -0.13 0.28 1.67 1.70 1.83
L_2: -2.14 -2.07 0.01 0.45 0.55 1.95 1.97 2.01
V_2: -2.14 -2.08 0.04 0.45 0.52 1.95 1.97 2.02
0.5 of the way from Γ to A: -2.17 -1.64 0.04 0.23 0.38 2.02 2.04 2.06
0.5 of the way from A to I_2: -1.78 -1.70 -0.14 0.26 0.93 1.91 2.05 2.06
0.5 of the way from I to M_2: -1.81 -1.68 -0.18 0.31 0.93 1.94 2.00 2.07
0.5 of the way from M_2 to Γ: -2.18 -1.63 -0.20 0.38 0.53 2.02 2.05 2.06
0.5 of the way from Γ to Y: -1.62 -1.57 -0.74 -0.17 0.24 1.67 1.70 1.83
0.5 of the way from L_2 to Γ: -1.87 -1.72 -0.10 -0.09 0.37 1.85 1.85 2.03
0.5 of the way from Γ to V_2: -1.87 -1.73 -0.09 -0.09 0.35 1.84 1.85 2.03
The density of states per eV and atom, smeared by 0.1 eV, against the energy in eV from the Fermi level. An orbital's share counts only what lies in the atoms' spheres. Energies with no states are left out. Columns: total, O p, Ti d, Ge p, Sr d, Ru d, up, down.
-7.6: 0.03 0.01 0.00 0.00 0.00 0.01 0.02 0.00
-7.4: 0.10 0.05 0.01 0.00 0.00 0.02 0.06 0.04
-7.2: 0.19 0.09 0.01 0.01 0.00 0.04 0.11 0.08
-7.0: 0.35 0.18 0.02 0.02 0.00 0.05 0.18 0.17
-6.8: 0.50 0.26 0.03 0.04 0.00 0.04 0.27 0.23
-6.6: 0.62 0.31 0.04 0.05 0.00 0.05 0.36 0.25
-6.4: 0.62 0.32 0.03 0.05 0.01 0.05 0.34 0.29
-6.2: 0.66 0.34 0.02 0.05 0.01 0.04 0.33 0.32
-6.0: 0.57 0.29 0.01 0.04 0.01 0.05 0.27 0.29
-5.8: 0.25 0.13 0.01 0.01 0.00 0.02 0.07 0.18
-5.6: 0.30 0.15 0.02 0.00 0.00 0.02 0.12 0.18
-5.4: 0.34 0.18 0.02 0.00 0.01 0.01 0.17 0.17
-5.2: 0.56 0.31 0.03 0.00 0.01 0.01 0.28 0.28
-5.0: 0.57 0.32 0.03 0.00 0.01 0.01 0.29 0.28
-4.8: 0.69 0.39 0.04 0.00 0.01 0.01 0.35 0.34
-4.6: 0.82 0.46 0.06 0.00 0.02 0.01 0.41 0.41
-4.4: 0.81 0.47 0.06 0.00 0.02 0.01 0.40 0.41
-4.2: 0.75 0.46 0.04 0.00 0.01 0.01 0.39 0.37
-4.0: 0.75 0.47 0.03 0.00 0.01 0.01 0.35 0.40
-3.8: 0.62 0.40 0.01 0.00 0.02 0.01 0.32 0.30
-3.6: 0.69 0.45 0.01 0.00 0.02 0.01 0.35 0.34
-3.4: 0.57 0.38 0.01 0.00 0.01 0.01 0.29 0.28
-3.2: 0.72 0.48 0.01 0.00 0.01 0.01 0.38 0.34
-3.0: 0.89 0.61 0.01 0.00 0.02 0.01 0.45 0.43
-2.8: 0.99 0.70 0.01 0.00 0.02 0.01 0.47 0.51
-2.6: 1.05 0.76 0.01 0.00 0.02 0.01 0.52 0.53
-2.4: 0.84 0.62 0.01 0.00 0.01 0.00 0.40 0.43
-2.2: 0.63 0.47 0.00 0.00 0.01 0.00 0.29 0.34
-2.0: 0.40 0.31 0.00 0.00 0.01 0.00 0.18 0.22
-1.8: 0.37 0.29 0.00 0.00 0.00 0.01 0.19 0.19
-1.6: 0.13 0.10 0.00 0.00 0.00 0.00 0.06 0.07
-1.4: 0.08 0.03 0.00 0.00 0.00 0.03 0.07 0.00
-1.2: 0.14 0.05 0.00 0.00 0.00 0.06 0.14 0.00
-1.0: 0.10 0.03 0.00 0.00 0.00 0.05 0.10 0.00
-0.8: 0.13 0.04 0.00 0.00 0.00 0.07 0.13 0.00
-0.6: 0.03 0.01 0.00 0.00 0.00 0.02 0.03 0.00
-0.4: 0.02 0.00 0.00 0.00 0.00 0.01 0.00 0.02
-0.2: 0.08 0.02 0.01 0.00 0.00 0.04 0.00 0.08
0.0: 0.10 0.02 0.01 0.00 0.00 0.06 0.00 0.10
0.2: 0.07 0.01 0.01 0.00 0.00 0.04 0.00 0.07
0.4: 0.13 0.03 0.01 0.00 0.00 0.07 0.00 0.13
0.6: 0.06 0.01 0.00 0.00 0.00 0.04 0.00 0.06
0.8: 0.03 0.01 0.00 0.00 0.00 0.02 0.00 0.03
1.0: 0.01 0.00 0.00 0.00 0.00 0.00 0.00 0.01
1.6: 0.03 0.00 0.02 0.00 0.00 0.00 0.02 0.01
1.8: 0.31 0.03 0.21 0.00 0.00 0.01 0.18 0.13
2.0: 0.92 0.10 0.64 0.00 0.01 0.03 0.51 0.41
2.2: 1.06 0.13 0.72 0.00 0.01 0.05 0.52 0.55
2.4: 0.72 0.10 0.47 0.00 0.00 0.04 0.33 0.38
2.6: 0.28 0.04 0.15 0.00 0.00 0.04 0.17 0.11
2.8: 0.17 0.02 0.07 0.00 0.00 0.04 0.07 0.11
3.0: 0.18 0.03 0.07 0.00 0.00 0.05 0.09 0.09
3.2: 0.14 0.02 0.05 0.00 0.00 0.03 0.05 0.09
3.4: 0.11 0.02 0.04 0.00 0.00 0.02 0.05 0.06
3.6: 0.16 0.03 0.06 0.00 0.00 0.02 0.08 0.08
3.8: 0.11 0.02 0.04 0.00 0.00 0.01 0.04 0.07
4.0: 0.06 0.01 0.02 0.00 0.00 0.01 0.02 0.03
4.2: 0.07 0.01 0.03 0.00 0.00 0.00 0.03 0.04
4.4: 0.11 0.01 0.07 0.01 0.00 0.00 0.05 0.05
4.6: 0.20 0.02 0.12 0.01 0.01 0.00 0.10 0.09
4.8: 0.29 0.04 0.16 0.01 0.02 0.01 0.15 0.14
5.0: 0.26 0.04 0.13 0.01 0.03 0.01 0.13 0.13
5.2: 0.22 0.03 0.08 0.00 0.03 0.01 0.11 0.11
5.4: 0.21 0.03 0.06 0.00 0.05 0.01 0.10 0.11
5.6: 0.22 0.03 0.04 0.00 0.08 0.01 0.11 0.11
5.8: 0.24 0.03 0.04 0.00 0.08 0.01 0.12 0.12
6.0: 0.27 0.05 0.06 0.00 0.07 0.01 0.15 0.12

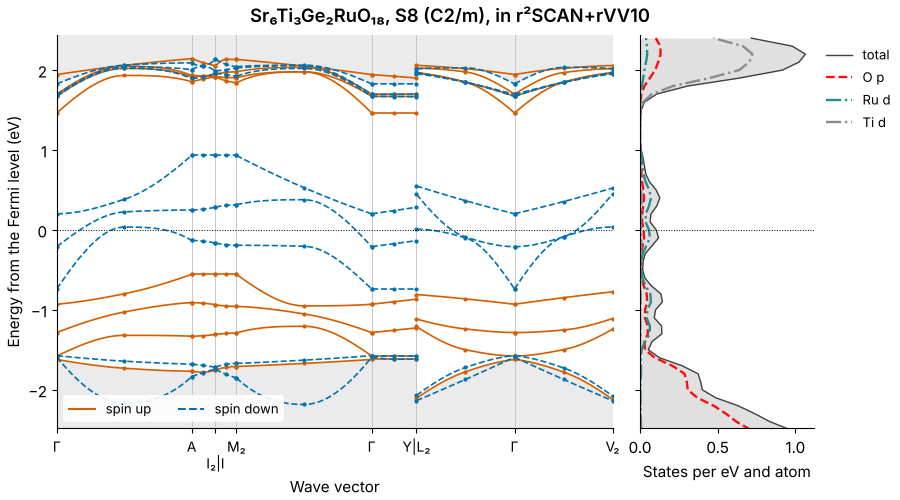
Bands and density of states of S8, in its cell of 30 atoms. It is a metal. Dots are calculated levels and lines join them in order of energy; only 8 bands round the Fermi level were kept for each spin, and any others lie in the grey areas.
